# Inelastic neutron scattering: Mn3Sn2SO9, polymorph S21

The nominal charges in Mn3Sn2SO9 are Mn +4, Sn +4, S -2 and O -2.

The phonons here are calculated in the learned interatomic potential that was used for the structure search.

A neutron that creates a phonon loses that phonon's energy, so the scattering at each momentum transfer Q maps the spectrum. For one mode of angular frequency ω and eigenvector e, the strength is |Σ b·exp(−Q·U·Q/2)·(Q·e)/√m|²·(n + 1)·ħ/(2ω). Σ runs over the primitive cell's N atoms, b is the natural element's coherent scattering length in pymatgen's table, U the atom's mean square displacement, m its mass and n the mode's occupation. The dynamical matrix is taken at Q with the atoms' positions in its phases, so e already holds the phase factor through which the atoms interfere. S(Q, E) is the sum of the strengths in an energy bin, averaged over the directions of Q, and divided by N and by the bin's width. Modes under 0.1 THz are left out.

## Polymorph S21

The phonons are the learned potential's, from a supercell of 3240 atoms. In each of 40 shells of Q, 0.25 1/Å thick, 100 vectors were drawn at random. The table gives S(Q, E) in thousandths of fm² per meV and atom, averaged over ranges of Q in 1/Å. Empty rows are skipped. Below the optical modes the scattering comes from few of the vectors, and is the least sure. Warming fills the low modes, but its thermal factor also weakens every one-phonon line, so the warm spectrum can lie under the cold one at high energies.

| Energy (meV) | 20 K, Q 0 to 2 | 20 K, Q 2 to 4 | 20 K, Q 4 to 6 | 20 K, Q 6 to 8 | 20 K, Q 8 to 10 | 300 K, Q 2 to 10 |
| --- | --- | --- | --- | --- | --- | --- |
| 0.0 to 2.6 | 0.9 | 7.2 | 18.4 | 39.5 | 56.6 | 152.4 |
| 2.6 to 5.2 | 1.8 | 15.8 | 45.2 | 74.1 | 112.7 | 217.3 |
| 5.2 to 7.8 | 1.8 | 17.3 | 45.2 | 81.6 | 117.1 | 157.6 |
| 7.8 to 10.5 | 1.6 | 15.2 | 41.7 | 71.8 | 106.5 | 116.7 |
| 10.5 to 13.1 | 2.2 | 21.3 | 56.8 | 96.8 | 148.2 | 130.5 |
| 13.1 to 15.7 | 2.0 | 17.9 | 48.7 | 83.0 | 133.5 | 103.5 |
| 15.7 to 18.3 | 1.7 | 14.6 | 38.9 | 66.5 | 102.3 | 70.1 |
| 18.3 to 20.9 | 1.9 | 16.5 | 44.8 | 77.6 | 113.6 | 75.1 |
| 20.9 to 23.5 | 2.3 | 17.8 | 47.2 | 83.1 | 120.3 | 69.1 |
| 23.5 to 26.1 | 1.7 | 12.6 | 33.4 | 57.7 | 86.9 | 45.4 |
| 26.1 to 28.7 | 1.5 | 11.9 | 30.8 | 54.4 | 81.7 | 41.0 |
| 28.7 to 31.4 | 1.1 | 9.0 | 23.5 | 40.0 | 57.3 | 29.4 |
| 31.4 to 34.0 | 0.9 | 8.4 | 20.2 | 34.9 | 53.6 | 25.3 |
| 34.0 to 36.6 | 0.8 | 7.1 | 17.4 | 30.2 | 45.7 | 22.3 |
| 36.6 to 39.2 | 0.7 | 6.1 | 15.4 | 28.6 | 42.9 | 19.5 |
| 39.2 to 41.8 | 0.8 | 7.6 | 17.2 | 33.8 | 46.5 | 20.3 |
| 41.8 to 44.4 | 0.9 | 7.0 | 17.5 | 31.4 | 46.9 | 22.6 |
| 44.4 to 47.0 | 0.4 | 3.5 | 9.6 | 17.7 | 27.4 | 12.8 |
| 47.0 to 49.6 | 0.2 | 2.5 | 6.9 | 11.4 | 17.4 | 8.6 |
| 49.6 to 52.3 | 0.5 | 5.2 | 13.4 | 22.2 | 33.7 | 16.5 |
| 52.3 to 54.9 | 0.4 | 4.0 | 10.2 | 18.2 | 27.2 | 12.9 |
| 54.9 to 57.5 | 0.3 | 2.8 | 7.2 | 13.3 | 19.8 | 9.1 |
| 57.5 to 60.1 | 0.7 | 4.9 | 13.7 | 24.3 | 32.8 | 14.1 |
| 60.1 to 62.7 | 0.6 | 5.5 | 14.3 | 25.2 | 38.7 | 17.4 |
| 62.7 to 65.3 | 0.8 | 6.5 | 16.6 | 29.9 | 44.7 | 18.8 |
| 65.3 to 67.9 | 0.9 | 6.0 | 15.6 | 27.6 | 40.0 | 17.3 |
| 67.9 to 70.5 | 1.1 | 6.9 | 18.8 | 32.7 | 46.3 | 19.7 |
| 70.5 to 73.2 | 1.2 | 6.5 | 17.1 | 29.2 | 43.4 | 17.9 |
| 73.2 to 75.8 | 0.6 | 3.1 | 8.6 | 16.1 | 24.4 | 10.6 |
| 75.8 to 78.4 | 0.8 | 3.6 | 9.4 | 17.9 | 25.5 | 11.0 |
| 78.4 to 81.0 | 0.8 | 3.4 | 10.5 | 18.0 | 26.6 | 10.8 |
| 81.0 to 83.6 | 0.9 | 3.3 | 9.8 | 16.8 | 26.7 | 10.3 |
| 83.6 to 86.2 | 0.9 | 3.6 | 8.7 | 15.9 | 24.6 | 10.6 |
| 86.2 to 88.8 | 0.7 | 2.8 | 6.4 | 12.0 | 19.2 | 7.9 |
| 88.8 to 91.4 | 0.3 | 1.0 | 2.6 | 4.8 | 7.4 | 3.1 |
| 99.3 to 101.9 | 0.2 | 1.4 | 2.7 | 5.5 | 8.1 | 2.5 |
| 101.9 to 104.5 | 0.2 | 1.4 | 2.5 | 5.7 | 7.6 | 2.7 |
| 104.5 to 107.1 | 0.0 | 0.0 | 0.0 | 0.0 | 0.0 | 0.0 |
| 115.0 to 117.6 | 0.2 | 1.1 | 2.3 | 4.7 | 6.1 | 1.9 |
| 117.6 to 120.2 | 0.1 | 1.2 | 2.2 | 4.5 | 5.7 | 1.7 |
| 120.2 to 122.8 | 0.2 | 1.1 | 2.3 | 4.8 | 6.2 | 1.8 |
| 122.8 to 125.4 | 0.2 | 1.0 | 2.0 | 4.6 | 5.1 | 1.6 |
| 125.4 to 128.0 | 0.0 | 0.1 | 0.2 | 0.4 | 0.4 | 0.1 |

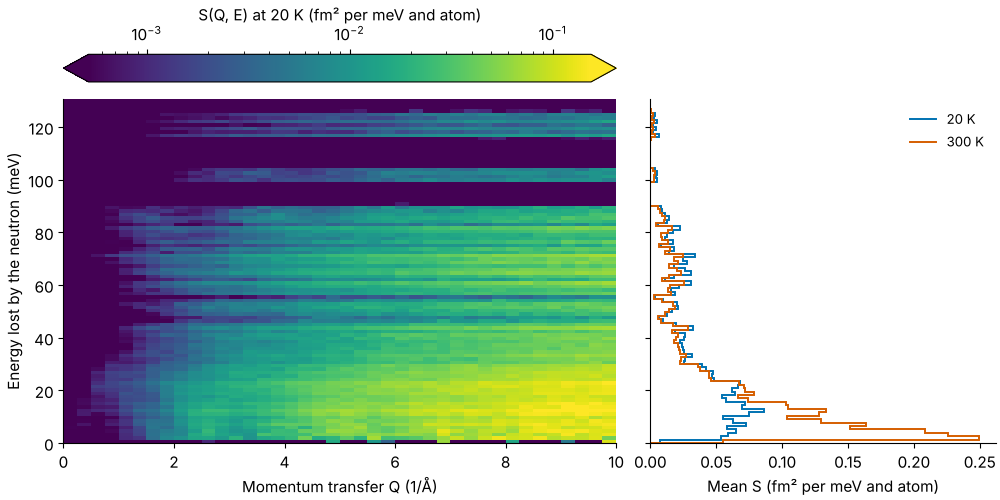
The coherent one-phonon scattering by a powder of S21 at 20 K (left, on a logarithmic scale), and its mean over Q from 2 to 10 1/Å at two temperatures (right). The speckle comes from sampling 100 vectors in each shell of Q.

These are the peaks of the mean spectrum at 20 K. A peak is a bin, 1.31 meV wide, that stands over three combined standard errors above the dip between it and any higher one. The search starts after the first bin that lies wholly above 0.1 THz, and at most the ten highest are listed.

| Energy (meV) | THz | S (fm² per meV and atom) | Standard error of S over ten batches of directions |
| --- | --- | --- | --- |
| 7.2 | 1.74 | 0.0724 | ±0.0018 |
| 12.4 | 3.00 | 0.0865 | ±0.0015 |
| 22.9 | 5.53 | 0.0678 | ±0.0013 |
| 33.3 | 8.06 | 0.0319 | ±0.0006 |
| 41.2 | 9.95 | 0.0267 | ±0.0003 |
| 43.8 | 10.58 | 0.0324 | ±0.0007 |
| 60.7 | 14.69 | 0.0310 | ±0.0006 |
| 64.7 | 15.64 | 0.0311 | ±0.0006 |
| 68.6 | 16.58 | 0.0278 | ±0.0005 |
| 71.2 | 17.22 | 0.0338 | ±0.0004 |

## Limits

As a test, six supercells were drawn from the harmonic phonons' own distribution of displacements, with zero-point motion. This is the rms force that the harmonic constants miss in them, as a share of the whole, at the first of 100, 300 and 600 K where it passes 40%. The test's supercell is smaller than the phonons', and has harmonic constants of its own. A large share need not shift an element's mean frequency much.

| T (K) | All atoms of S21 | O | S | Mn | Sn |
| --- | --- | --- | --- | --- | --- |
| 300 | 32% | 31% | 26% | 51% | 25% |
| 600 | 54% | 53% | 39% | 77% | 31% |

The bars cover the sampling alone. Incoherent scattering, absorption, scattering by several phonons and the modes' widths are left out, as is which Q and E an instrument can reach. In S21 54% of the rms force at 600 K isn't harmonic, so its values at that temperature and above are rough. For Mn in S21 51% of the rms force isn't harmonic at 300 K, so that element's motion is rough from there. No separate long-range electric term is added to the phonons, so the splitting of longitudinal from transverse optical modes is missing at Γ and rough near it. The potential has no spins, and magnetic scattering is left out.
